# Adsorption of small molecules: Co3Mo5F26, polymorph F1

The nominal charges in Co3Mo5F26 are Co +2, Mo +4 and F -1.

## Set-up

The slabs are cut from polymorph F1, in its state F1-1, as DFT relaxed it. Its indices are those of the surface energies.

The adsorption energy is E = E_both − E_slab − E_molecule, which is negative where the molecule binds. It bears on how the crystal takes to air, and on its use as a sensor or a catalyst.

The face is (001), on its best cut. It is in a slab of 136 atoms whose surface cell is 10.08 by 7.42 Å at 91.8°, with one molecule in it. The sites are searched in PET-MAD, an open machine-learned potential trained on r²SCAN, with the D3 dispersion correction added. In each try the molecule is turned at random, lowered at a random place until it touches, and relaxed together with 0 of the slab's atoms. Those over 4 Å under the top are held. So are the magnetic atoms and their nearest neighbours, out to 1.15 times each one's shortest distance, where PET-OMat had relaxed them, since PET-MAD has no spin. Any binding to them is therefore unsure, in either direction. Water is also started split, as OH and H. A molecule counts as split if its own bonds have changed. After each try the molecule is taken away and the face relaxed again. If that lies over 0.05 eV under the clean face, the molecule has also set off a change of the face, and E_slab is the changed face's energy. A try doesn't count if it gains over 6 eV, if it only swaps an H with the slab, or if the molecule or a piece of it ends over 4.5 Å from the slab.

## The search

PET-MAD returned −868.5502 eV for the clean slab, and the following for the molecules alone.

| Molecule | Energy (eV) | Bonds (Å) |
| --- | --- | --- |
| H₂O | −15.3019 | O–H 0.96, O–H 0.96 |
| CO₂ | −24.7570 | C–O 1.16, C–O 1.16 |
| CO | −16.0395 | O–C 1.13 |
| NH₃ | −20.7768 | N–H 1.01, N–H 1.01, N–H 1.01 |

### H₂O

The contacts are the shortest distance from each of the molecule's elements to the slab, and name the molecule's atom first. The height is its mean above the face's outermost atom.

| Started | Ended | Energy (eV) | E_slab (eV) | Adsorption energy (eV) | Its bonds (Å) | Closest contacts (Å) | Height (Å) | Face's largest move (Å) | Counts |
| --- | --- | --- | --- | --- | --- | --- | --- | --- | --- |
| whole | whole | −884.1852 | −868.5502 | −0.333 | O–H 0.96, O–H 0.96 | H–F 2.30, O–F 2.73 | −0.47 | 0.00 | yes |
| split | whole | −884.1851 | −868.5502 | −0.333 | O–H 0.96, O–H 0.96 | H–F 2.27, O–F 2.73 | −0.47 | 0.00 | yes |
| whole | whole | −884.1839 | −868.5502 | −0.332 | O–H 0.96, O–H 0.96 | H–F 2.35, O–F 2.74 | −0.47 | 0.00 | yes |
| whole | whole | −884.1800 | −868.5502 | −0.328 | O–H 0.96, O–H 0.96 | H–F 2.30, O–F 2.78 | −0.36 | 0.00 | yes |
| split | whole | −884.1775 | −868.5502 | −0.325 | O–H 0.96, O–H 0.96 | H–F 2.22, O–F 2.81 | −0.13 | 0.00 | yes |
| split | whole | −884.1775 | −868.5502 | −0.325 | O–H 0.96, O–H 0.96 | H–F 2.30, O–F 2.78 | −0.38 | 0.00 | yes |
| split | whole | −884.1595 | −868.5502 | −0.307 | O–H 0.96, O–H 0.96 | H–F 2.31, O–F 2.86 | −0.29 | 0.00 | yes |
| whole | whole | −884.0741 | −868.5502 | −0.222 | O–H 0.96, O–H 0.96 | H–F 2.21, O–F 3.14 | 1.89 | 0.00 | yes |
| whole | whole | −884.0721 | −868.5502 | −0.220 | O–H 0.96, O–H 0.96 | H–F 2.17, O–F 3.12 | 1.99 | 0.00 | yes |
| whole | whole | −884.0505 | −868.5502 | −0.198 | O–H 0.96, O–H 0.96 | H–F 2.31, O–F 3.18 | 1.76 | 0.00 | yes |
| whole | whole | −884.0471 | −868.5502 | −0.195 | O–H 0.96, O–H 0.96 | H–F 2.20, O–F 2.96 | 0.96 | 0.00 | yes |
| split | split | −880.1747 | −868.5502 | 3.677 | O–H 0.96 | H–F 0.96, O–F 2.09 | 0.24 | 0.00 | yes |
| split | split | −879.1212 | −868.5502 | 4.731 | O–H 0.96 | H–F 0.97, O–F 2.21 | −0.08 | 0.00 | yes |
| split | split | −878.8588 | −868.5502 | 4.993 | O–H 0.97 | H–F 1.58, O–F 2.46 | −0.86 | 0.00 | yes |

### CO₂

| Started | Ended | Energy (eV) | E_slab (eV) | Adsorption energy (eV) | Its bonds (Å) | Closest contacts (Å) | Height (Å) | Face's largest move (Å) | Counts |
| --- | --- | --- | --- | --- | --- | --- | --- | --- | --- |
| whole | whole | −893.7573 | −868.5502 | −0.450 | C–O 1.16, C–O 1.16 | C–F 2.81, O–F 2.82 | 0.27 | 0.00 | yes |
| whole | whole | −893.7528 | −868.5502 | −0.446 | C–O 1.16, C–O 1.16 | C–F 2.81, O–F 2.82 | 0.29 | 0.00 | yes |
| whole | whole | −893.7077 | −868.5502 | −0.400 | C–O 1.16, C–O 1.16 | O–F 2.81, C–F 3.06 | 0.16 | 0.00 | yes |
| whole | whole | −893.5929 | −868.5502 | −0.286 | C–O 1.16, C–O 1.16 | C–F 2.75, O–F 2.96 | 1.33 | 0.00 | yes |
| whole | whole | −893.5390 | −868.5502 | −0.232 | C–O 1.16, C–O 1.16 | O–F 2.87, C–F 3.33 | 2.45 | 0.00 | yes |
| whole | whole | −893.5177 | −868.5502 | −0.210 | C–O 1.16, C–O 1.16 | C–F 3.01, O–F 3.19 | 2.53 | 0.00 | yes |
| whole | whole | −893.4976 | −868.5502 | −0.190 | C–O 1.16, C–O 1.16 | C–F 2.78, O–F 2.96 | 2.08 | 0.00 | yes |

### CO

| Started | Ended | Energy (eV) | E_slab (eV) | Adsorption energy (eV) | Its bonds (Å) | Closest contacts (Å) | Height (Å) | Face's largest move (Å) | Counts |
| --- | --- | --- | --- | --- | --- | --- | --- | --- | --- |
| whole | whole | −884.8022 | −868.5502 | −0.213 | O–C 1.12 | O–F 2.91, C–F 3.06 | 0.10 | 0.00 | yes |
| whole | whole | −884.8016 | −868.5502 | −0.212 | O–C 1.12 | O–F 2.87, C–F 3.00 | −0.10 | 0.00 | yes |
| whole | whole | −884.7951 | −868.5502 | −0.205 | O–C 1.12 | O–F 2.97, C–F 3.00 | 0.22 | 0.00 | yes |
| whole | whole | −884.7491 | −868.5502 | −0.159 | O–C 1.12 | C–F 2.91, O–F 2.94 | 1.14 | 0.00 | yes |
| whole | whole | −884.7383 | −868.5502 | −0.149 | O–C 1.12 | C–F 2.94, O–F 3.05 | 2.07 | 0.00 | yes |
| whole | whole | −884.7064 | −868.5502 | −0.117 | O–C 1.12 | O–F 2.85, C–F 2.96 | 1.59 | 0.00 | yes |
| whole | whole | −884.6793 | −868.5502 | −0.090 | O–C 1.12 | C–F 3.17, O–F 3.38 | 2.46 | 0.00 | yes |

### NH₃

| Started | Ended | Energy (eV) | E_slab (eV) | Adsorption energy (eV) | Its bonds (Å) | Closest contacts (Å) | Height (Å) | Face's largest move (Å) | Counts |
| --- | --- | --- | --- | --- | --- | --- | --- | --- | --- |
| whole | whole | −889.6501 | −868.5502 | −0.323 | N–H 1.01, N–H 1.01, N–H 1.01 | H–F 2.25, N–F 2.96 | 0.28 | 0.00 | yes |
| whole | whole | −889.6387 | −868.5502 | −0.312 | N–H 1.01, N–H 1.01, N–H 1.01 | H–F 2.54, N–F 3.02 | 0.25 | 0.00 | yes |
| whole | whole | −889.5898 | −868.5502 | −0.263 | N–H 1.01, N–H 1.01, N–H 1.01 | H–F 2.47, N–F 3.04 | 0.32 | 0.00 | yes |
| whole | whole | −889.5679 | −868.5502 | −0.241 | N–H 1.01, N–H 1.01, N–H 1.01 | H–F 2.61, N–F 2.97 | 1.92 | 0.00 | yes |
| whole | whole | −889.5674 | −868.5502 | −0.240 | N–H 1.01, N–H 1.01, N–H 1.01 | H–F 2.28, N–F 3.23 | 1.18 | 0.00 | yes |
| whole | whole | −889.5240 | −868.5502 | −0.197 | N–H 1.01, N–H 1.01, N–H 1.01 | H–F 2.68, N–F 3.55 | 1.71 | 0.00 | yes |
| whole | whole | −889.5179 | −868.5502 | −0.191 | N–H 1.01, N–H 1.01, N–H 1.01 | H–F 2.44, N–F 3.00 | 1.80 | 0.00 | yes |

For the most strongly bound try, CO₂, E = −893.7573 − (−868.5502) − (−24.7570) = −0.450 eV. The whole search took 5 minutes on a machine with 60 CPU cores.

## Result

| Molecule | PET-MAD (eV) | Closest contacts (Å) |
| --- | --- | --- |
| CO₂ | −0.45 | C–F 2.81, O–F 2.82 |
| H₂O | −0.33 | H–F 2.30, O–F 2.73 |
| NH₃ | −0.32 | H–F 2.25, N–F 2.96 |
| CO | −0.21 | O–F 2.91, C–F 3.06 |
| H₂O, split | 3.68 | H–F 0.96, O–F 2.09 |

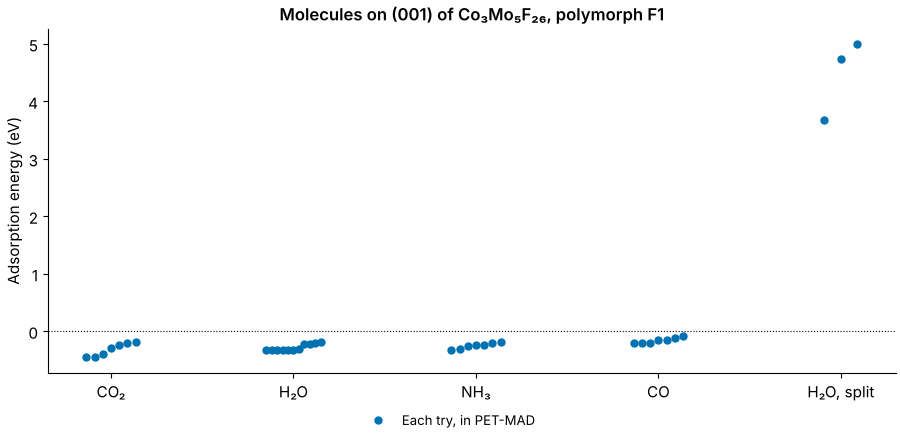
The adsorption energy at the end of each try that counts. Below zero the molecule is bound.

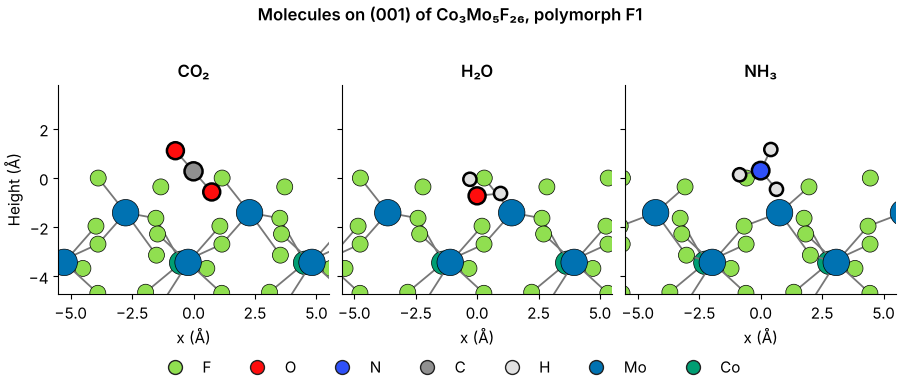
The geometries of the most strongly bound molecules in PET-MAD, seen along y, with a slice of the slab 7.2 Å deep. The molecule's atoms have heavy outlines and are drawn in front, and heights are from the face's outermost atom, which can lie outside the slice.

## Limits

These are static energies at 0 K for one molecule in each cell, with no zero-point energy or entropy. No barrier to splitting was calculated, and a search from random starts can miss the lowest site. Molecules with a spin, such as O₂, were left out, as PET-MAD has none. CO₂ was only started straight, and its lowest try stayed nearly so. Bent and bonded to the face, it might bind far more strongly. No try has a value in DFT, so these have no error bar.

## Warnings and later runs

These are from the report's output for this calculation, and apply here too.

PET-MAD usually overbinds CO₂. On other faces, DFT bound it more weakly in 95% of 257 checks, by a median of 0.15 eV, or 28%.
